# Growing a film: the amorphous limit and substrates: Cs15Na3Nb2V2AsPO24, polymorph F2

The nominal charges in Cs15Na3Nb2V2AsPO24 are Cs +1, Na +1, Nb +5, V +5, As +5, P +5 and O -2.

Five copies of S1, of 96 atoms each, were melted in the learned potential at 5000 K, which is superheated and no melting point, and held there for 8 ps. Each liquid was relaxed as it stood, and also cooled from 3750 to 1000 K at 85.9 K/ps and then relaxed.

To melt it, the crystal was expanded and heated in steps. The slowest element's mean square displacement in each step, as the median of the five, and then in each held liquid over its second half:
```
1200 K  0.31 Å²
1600 K  0.41 Å²
2000 K  0.60 Å²
2500 K  0.89 Å²
3200 K  2.14 Å²
4000 K  3.26 Å²
5000 K  7.47 Å²
in the liquids: 10.6 3.8 21.3 12.3 22.6 Å²
```

Energies in meV/atom at 0 K. Strongest Bragg peak (S1 has 0.42; above 0.5 not counted as a glass, a test that a recrystallised sample would pass here). Share of the nominal anions bonded to another one.
```
melt  quench   E - E(S1)  V/V(S1)  Bragg peak  paired anions
   1  at once     +186.2     1.08        0.16           0.04
   2  at once     +174.3     1.09        0.15           0.04
   3  at once     +190.5     1.13        0.15           0.08
   4  at once     +123.4     1.13        0.14           0.00
   5  at once     +196.9     1.14        0.17           0.04
   1  cooled      +144.4     1.13        0.15           0.00
   2  cooled      +129.0     1.12        0.21           0.04
   3  cooled      +114.5     1.11        0.20           0.00
   4  cooled      +106.6     1.12        0.14           0.04
   5  cooled      +129.0     1.14        0.18           0.04
at once: 5 glasses, lowest +123.4, mean +174.3, standard deviation 29.6
cooled: 5 glasses, lowest +106.6, mean +124.7, standard deviation 14.6
```

The samples are small and were cooled in picoseconds, so a real amorphous film would lie lower, and the limit is an upper bound. The standard deviation is between melts, and leaves out the error of the potential. Only lattices were compared, with nothing calculated of the interface or of reactions at it. Matches in large cells often arise by chance.

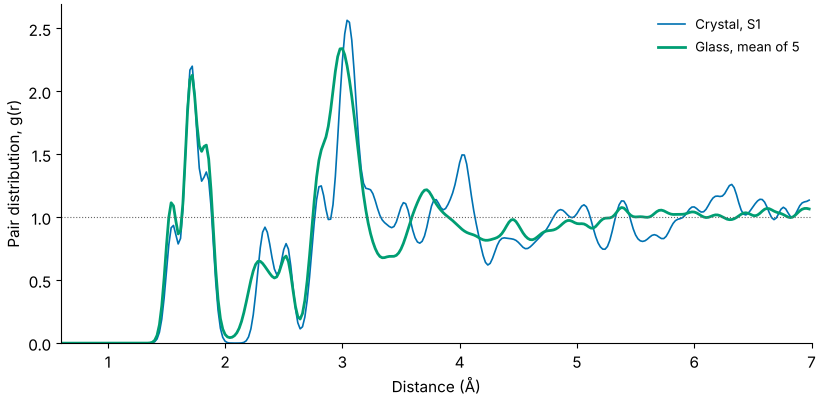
The pair distribution of all atoms in S1 and in the cooled glasses, broadened by 0.05 Å.

Each close polymorph's matches follow. Planes are indexed in the conventional cell on the first line, and a positive strain stretches the film.

```
F2: P1, a b c 8.432 8.714 14.267, angles 89.4 74.4 88.4, from DFT, at this ordering's positions with shared sites taken as one
substrate  face        film plane  cells, film:substrate  area (Å²)  film's strains (%)
CaF2       (0 0 1)     (0 0 1)                       1:5       73.2  +2.02 -2.26
Si         (0 0 1)     (0 0 1)                       1:5       73.8  +2.43 -1.86
GaP        (0 0 1)     (0 0 1)                       1:5       74.0  +2.52 -1.78
MgO        (1 1 0)     (0 0 1)                       1:6       74.4  +2.54 -1.26
substrates that match: 4 of 29
```

```
S155: P1, a b c 8.495 8.543 14.547, angles 73.2 89.7 89.5, from DFT
substrate  face        film plane  cells, film:substrate  area (Å²)  film's strains (%)
CaF2       (0 0 1)     (0 0 1)                       1:5       73.2  +0.97 -0.04
LiF        (0 0 1)     (0 0 1)                       1:9       71.2  -0.46 -1.46
MgO        (0 0 1)     (0 0 1)                       1:8       70.1  -1.21 -2.20
InP        (0 0 1)     (0 0 1)                       1:4       69.3  -1.78 -2.77
Si         (0 0 1)     (0 0 1)                       1:5       73.8  +1.38 +0.36
GaP        (0 0 1)     (0 0 1)                       1:5       74.0  +1.46 +0.44
substrates that match: 8 of 29, the first 6 shown
```

```
F3: P1, a b c 8.875 10.630 12.339, angles 104.1 90.0 114.4, from DFT, at this ordering's positions with shared sites taken as one
substrate  face        film plane  cells, film:substrate  area (Å²)  film's strains (%)
BaF2       (1 1 0)     (0 1 0)                       1:4      107.5  -0.06 -1.75
Cu         (1 1 1)     (0 1 0)                      1:20      109.8  +2.03 -1.73
LiF        (0 0 1)     (0 1 -1)                     1:15      118.6  +0.22 -1.18
MgO        (1 1 0)     (0 1 0)                       1:9      111.5  +1.79 +0.07
KCl        (0 0 1)     (0 1 -1)                      1:6      116.5  -0.70 -2.09
substrates that match: 5 of 29
```

```
S236: P1, a b c 8.491 8.579 14.526, angles 106.8 90.6 90.9, from DFT
substrate  face        film plane  cells, film:substrate  area (Å²)  film's strains (%)
CaF2       (0 0 1)     (0 0 1)                       1:5       73.2  +1.22 -0.65
LiF        (0 0 1)     (0 0 1)                       1:9       71.2  -0.22 -2.06
MgO        (0 0 1)     (0 0 1)                       1:8       70.1  -0.97 -2.79
Si         (0 0 1)     (0 0 1)                       1:5       73.8  +1.63 -0.25
GaP        (0 0 1)     (0 0 1)                       1:5       74.0  +1.71 -0.16
substrates that match: 5 of 29
```

```
S267: P1, a b c 8.536 8.546 14.511, angles 89.9 73.0 89.1, from DFT
substrate  face        film plane  cells, film:substrate  area (Å²)  film's strains (%)
CaF2       (0 0 1)     (0 0 1)                       1:5       73.2  +1.01 -0.58
LiF        (0 0 1)     (0 0 1)                       1:9       71.2  -0.42 -2.00
MgO        (0 0 1)     (0 0 1)                       1:8       70.1  -1.17 -2.73
Si         (0 0 1)     (0 0 1)                       1:5       73.8  +1.42 -0.18
GaP        (0 0 1)     (0 0 1)                       1:5       74.0  +1.50 -0.10
SrTiO3     (0 0 1)     (0 0 1)                       1:5       75.9  +2.85 +1.22
substrates that match: 7 of 29, the first 6 shown
```

```
S296: P1, a b c 8.595 10.431 12.709, angles 76.7 90.0 65.9, from DFT
substrate  face        film plane  cells, film:substrate  area (Å²)  film's strains (%)
Cu         (1 1 1)     (0 1 0)                      1:20      109.8  +1.48 -0.94
MgO        (0 0 1)     (0 1 0)                      1:12      105.2  -1.17 -2.58
BaF2       (1 1 0)     (0 1 0)                       1:4      107.5  +1.46 -2.97
substrates that match: 3 of 29
```

```
S205: P1, a b c 8.948 10.183 12.627, angles 103.4 91.7 113.6, from DFT
substrate  face        film plane  cells, film:substrate  area (Å²)  film's strains (%)
LiF        (0 0 1)     (0 1 -1)                     1:15      118.6  -0.61 -1.58
MgO        (1 1 0)     (0 1 0)                       1:9      111.5  +0.89 -2.10
KCl        (0 0 1)     (0 1 -1)                      1:6      116.5  -1.53 -2.48
substrates that match: 3 of 29
```

```
S321: P1, a b c 8.498 8.545 14.578, angles 73.4 89.3 90.0, from DFT
substrate  face        film plane  cells, film:substrate  area (Å²)  film's strains (%)
CaF2       (0 0 1)     (0 0 1)                       1:5       73.2  +0.71 +0.15
LiF        (0 0 1)     (0 0 1)                       1:9       71.2  -0.72 -1.27
MgO        (0 0 1)     (0 0 1)                       1:8       70.1  -1.47 -2.01
InP        (0 0 1)     (0 0 1)                       1:4       69.3  -2.04 -2.58
Si         (0 0 1)     (0 0 1)                       1:5       73.8  +1.11 +0.56
GaP        (0 0 1)     (0 0 1)                       1:5       74.0  +1.20 +0.64
substrates that match: 8 of 29, the first 6 shown
```

```
S286: P1, a b c 8.667 8.670 14.087, angles 73.6 88.7 89.0, from DFT
substrate  face        film plane  cells, film:substrate  area (Å²)  film's strains (%)
CaF2       (0 0 1)     (0 0 1)                       1:5       73.2  -0.44 -2.09
SrTiO3     (0 0 1)     (0 0 1)                       1:5       75.9  +1.38 -0.31
BaF2       (0 0 1)     (0 0 1)                       1:4       76.0  +1.44 -0.24
GaP        (0 0 1)     (0 0 1)                       1:5       74.0  +0.05 -1.61
Si         (0 0 1)     (0 0 1)                       1:5       73.8  -0.04 -1.70
NaCl       (0 0 1)     (0 0 1)                       1:5       77.0  +2.11 +0.41
substrates that match: 8 of 29, the first 6 shown
```

```
S243: P1, a b c 8.455 8.532 14.651, angles 106.9 90.2 90.6, from DFT
substrate  face        film plane  cells, film:substrate  area (Å²)  film's strains (%)
LiF        (0 0 1)     (0 0 1)                       1:9       71.2  +0.00 -1.33
CaF2       (0 0 1)     (0 0 1)                       1:5       73.2  +1.45 +0.09
MgO        (0 0 1)     (0 0 1)                       1:8       70.1  -0.75 -2.07
InP        (0 0 1)     (0 0 1)                       1:4       69.3  -1.32 -2.64
Si         (0 0 1)     (0 0 1)                       1:5       73.8  +1.85 +0.49
GaP        (0 0 1)     (0 0 1)                       1:5       74.0  +1.94 +0.58
substrates that match: 7 of 29, the first 6 shown
```

```
S256: P1, a b c 8.616 8.833 14.044, angles 88.6 73.4 89.0, from DFT
substrate  face        film plane  cells, film:substrate  area (Å²)  film's strains (%)
BaF2       (0 0 1)     (0 0 1)                       1:4       76.0  +1.52 -1.56
SrTiO3     (0 0 1)     (0 0 1)                       1:5       75.9  +1.45 -1.63
NaCl       (0 0 1)     (0 0 1)                       1:5       77.0  +2.19 -0.91
KCl        (0 0 1)     (0 0 1)                       1:4       77.6  +2.58 -0.53
GaP        (0 0 1)     (0 0 1)                       1:5       74.0  +0.12 -2.91
Si         (0 0 1)     (0 0 1)                       1:5       73.8  +0.04 -3.00
substrates that match: 6 of 29
```

Those substrates' conventional cells, in Å, as relaxed in r²SCAN+rVV10:
```
CaF2     Fm-3m     5.413 5.413 5.413
Si       Fd-3m     5.434 5.434 5.434
GaP      F-43m     5.439 5.439 5.439
MgO      Fm-3m     4.187 4.187 4.187
LiF      Fm-3m     3.977 3.977 3.977
InP      F-43m     5.887 5.887 5.887
BaF2     Fm-3m     6.166 6.166 6.166
Cu       Fm-3m     3.561 3.561 3.561
KCl      Fm-3m     6.230 6.230 6.230
SrTiO3   Pm-3m     3.897 3.897 3.897
NaCl     Fm-3m     5.551 5.551 5.551
```
